# Inelastic neutron scattering: Dy3Au4F13, polymorph S1

The nominal charges in Dy3Au4F13 are Dy +3, Au +1 and F -1.

The phonons here are calculated in the learned interatomic potential that was used for the structure search.

A neutron that creates a phonon loses that phonon's energy, so the scattering at each momentum transfer Q maps the spectrum. For one mode of angular frequency ω and eigenvector e, the strength is |Σ b·exp(−Q·U·Q/2)·(Q·e)/√m|²·(n + 1)·ħ/(2ω). Σ runs over the primitive cell's N atoms, b is the natural element's coherent scattering length in pymatgen's table, U the atom's mean square displacement, m its mass and n the mode's occupation. The dynamical matrix is taken at Q with the atoms' positions in its phases, so e already holds the phase factor through which the atoms interfere. S(Q, E) is the sum of the strengths in an energy bin, averaged over the directions of Q, and divided by N and by the bin's width. Modes under 0.1 THz are left out.

## Polymorph S1

The phonons are the learned potential's, from a supercell of 3000 atoms. In each of 40 shells of Q, 0.25 1/Å thick, 100 vectors were drawn at random. The table gives S(Q, E) in thousandths of fm² per meV and atom, averaged over ranges of Q in 1/Å. Empty rows are skipped. Below the optical modes the scattering comes from few of the vectors, and is the least sure. Warming fills the low modes, but its thermal factor also weakens every one-phonon line, so the warm spectrum can lie under the cold one at high energies.

| Energy (meV) | 20 K, Q 0 to 2 | 20 K, Q 2 to 4 | 20 K, Q 4 to 6 | 20 K, Q 6 to 8 | 20 K, Q 8 to 10 | 300 K, Q 2 to 10 |
| --- | --- | --- | --- | --- | --- | --- |
| 0.0 to 2.0 | 0.7 | 11.2 | 12.7 | 81.0 | 93.8 | 361.8 |
| 2.0 to 4.0 | 1.8 | 27.0 | 64.3 | 116.5 | 211.1 | 498.1 |
| 4.0 to 6.0 | 2.5 | 32.6 | 80.5 | 149.6 | 252.3 | 427.5 |
| 6.0 to 8.0 | 3.8 | 37.1 | 90.3 | 173.2 | 258.0 | 380.5 |
| 8.0 to 10.1 | 3.6 | 41.2 | 95.6 | 199.1 | 285.5 | 361.0 |
| 10.1 to 12.1 | 4.7 | 55.8 | 129.3 | 242.1 | 385.6 | 394.7 |
| 12.1 to 14.1 | 4.0 | 44.3 | 99.9 | 198.4 | 311.9 | 308.7 |
| 14.1 to 16.1 | 3.5 | 38.7 | 86.9 | 165.6 | 253.9 | 228.6 |
| 16.1 to 18.1 | 3.5 | 34.5 | 84.7 | 154.2 | 238.7 | 196.5 |
| 18.1 to 20.1 | 2.8 | 28.8 | 74.9 | 124.6 | 198.7 | 148.2 |
| 20.1 to 22.1 | 3.1 | 30.7 | 74.5 | 136.9 | 203.1 | 141.4 |
| 22.1 to 24.1 | 3.0 | 29.3 | 76.9 | 130.8 | 199.5 | 130.8 |
| 24.1 to 26.2 | 2.0 | 21.6 | 57.3 | 102.5 | 154.9 | 99.5 |
| 26.2 to 28.2 | 1.3 | 18.5 | 46.8 | 82.8 | 114.5 | 71.0 |
| 28.2 to 30.2 | 1.1 | 16.0 | 42.0 | 68.5 | 105.1 | 59.3 |
| 30.2 to 32.2 | 3.3 | 28.1 | 71.8 | 123.4 | 177.5 | 90.7 |
| 32.2 to 34.2 | 2.2 | 18.7 | 45.5 | 82.3 | 123.1 | 64.3 |
| 34.2 to 36.2 | 2.2 | 15.0 | 39.3 | 72.2 | 100.1 | 53.3 |
| 36.2 to 38.2 | 1.9 | 11.5 | 28.8 | 52.6 | 75.4 | 39.8 |
| 38.2 to 40.2 | 1.6 | 11.2 | 28.1 | 50.0 | 77.4 | 39.0 |
| 40.2 to 42.2 | 1.6 | 9.1 | 24.7 | 44.5 | 66.8 | 33.3 |
| 42.2 to 44.3 | 3.2 | 13.0 | 37.6 | 67.3 | 98.1 | 49.8 |
| 44.3 to 46.3 | 2.1 | 8.1 | 21.7 | 40.3 | 59.4 | 29.4 |
| 46.3 to 48.3 | 1.2 | 4.1 | 11.3 | 24.0 | 34.0 | 16.6 |
| 48.3 to 50.3 | 0.8 | 3.4 | 9.9 | 17.5 | 24.9 | 12.7 |
| 50.3 to 52.3 | 0.8 | 3.4 | 8.7 | 17.4 | 24.8 | 12.2 |
| 52.3 to 54.3 | 1.3 | 3.8 | 11.9 | 20.4 | 29.9 | 14.7 |
| 54.3 to 56.3 | 1.2 | 2.8 | 9.0 | 18.7 | 24.1 | 12.1 |
| 56.3 to 58.3 | 0.4 | 1.1 | 3.6 | 6.1 | 9.6 | 4.5 |
| 58.3 to 60.4 | 0.8 | 2.5 | 8.1 | 14.9 | 22.1 | 10.2 |
| 60.4 to 62.4 | 0.9 | 2.7 | 9.0 | 16.4 | 22.3 | 10.8 |
| 62.4 to 64.4 | 1.0 | 3.5 | 10.4 | 18.0 | 26.7 | 12.4 |
| 64.4 to 66.4 | 0.4 | 2.7 | 8.5 | 14.9 | 20.8 | 8.6 |
| 66.4 to 68.4 | 0.2 | 2.1 | 4.5 | 7.0 | 13.6 | 4.8 |
| 68.4 to 70.4 | 0.3 | 1.5 | 3.5 | 5.4 | 9.9 | 3.6 |
| 70.4 to 72.4 | 0.4 | 1.5 | 4.1 | 7.3 | 10.2 | 4.1 |
| 72.4 to 74.4 | 0.4 | 1.5 | 4.0 | 7.4 | 11.3 | 3.8 |
| 74.4 to 76.4 | 0.4 | 1.7 | 4.6 | 8.9 | 12.0 | 4.4 |
| 76.4 to 78.5 | 0.6 | 3.0 | 7.9 | 12.6 | 20.7 | 7.1 |

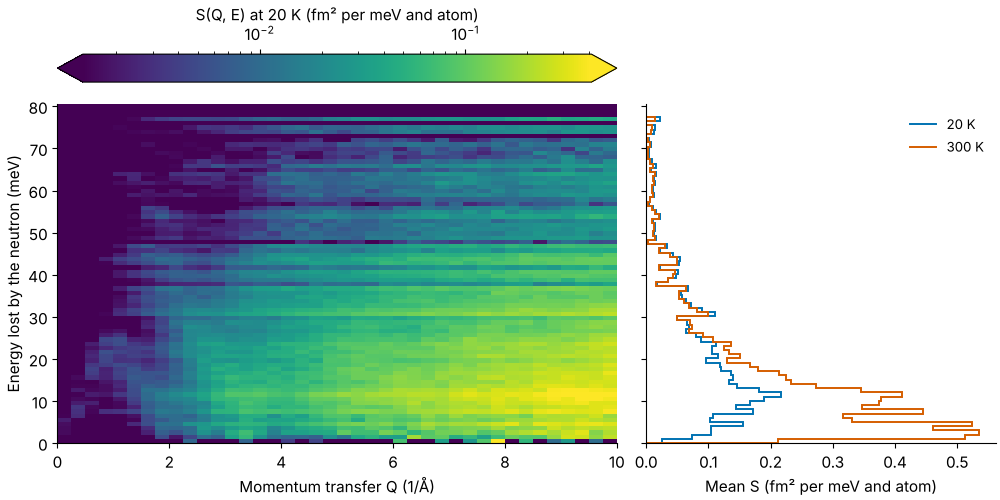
The coherent one-phonon scattering by a powder of S1 at 20 K (left, on a logarithmic scale), and its mean over Q from 2 to 10 1/Å at two temperatures (right). The speckle comes from sampling 100 vectors in each shell of Q.

These are the peaks of the mean spectrum at 20 K. A peak is a bin, 1.01 meV wide, that stands over three combined standard errors above the dip between it and any higher one. The search starts after the first bin that lies wholly above 0.1 THz, and at most the ten highest are listed.

| Energy (meV) | THz | S (fm² per meV and atom) | Standard error of S over ten batches of directions |
| --- | --- | --- | --- |
| 4.5 | 1.09 | 0.1549 | ±0.0028 |
| 7.5 | 1.82 | 0.1717 | ±0.0022 |
| 11.6 | 2.80 | 0.2174 | ±0.0026 |
| 20.6 | 4.99 | 0.1162 | ±0.0016 |
| 23.6 | 5.72 | 0.1124 | ±0.0013 |
| 27.7 | 6.69 | 0.0681 | ±0.0012 |
| 30.7 | 7.42 | 0.1104 | ±0.0014 |
| 36.7 | 8.88 | 0.0674 | ±0.0012 |
| 40.7 | 9.85 | 0.0507 | ±0.0007 |
| 43.8 | 10.58 | 0.0548 | ±0.0011 |

## Limits

The bars cover the sampling alone. Incoherent scattering, absorption, scattering by several phonons and the modes' widths are left out, as is which Q and E an instrument can reach. With the force constants interpolated between the supercell's own wave vectors, S1 has imaginary modes down to 0.43i THz, which are left out of any sum that meets them. At q = (1/2, 0, 1/2) in the conventional cell's reciprocal axes, interpolation gives 0.43i THz, and a supercell that holds that wave vector gives 0.45i THz. So the structure may distort when cold, and values that hang on the lowest modes are unsure. No separate long-range electric term is added to the phonons, so the splitting of longitudinal from transverse optical modes is missing at Γ and rough near it. Neutrons are strongly absorbed by natural Dy, and that absorption is left out.
